# Charges and bonding: Sc2Ti3Si3H30, polymorph S52

The nominal charges in Sc2Ti3Si3H30 are Sc +3, Ti +4, Si +4 and H -1.

It is one ordered structure, in space group P1.

Bader's analysis divides space at the surfaces across which the electron density has no gradient, so that each nucleus has a basin. The basins were found in the density of all electrons, rebuilt from the projector-augmented waves, with the weights of Yu and Trinkle in critic2. The smooth valence density was then added up in them, since a grid can't resolve the cusps at the nuclei.

The cell has 38 atoms, and these vectors in Å, which fix the axes x, y and z and all fractional coordinates: a₁ = (3.1486, 0.0001, 0.0017); a₂ = (0.0037, 5.6918, -0.0086); a₃ = (1.1283, 2.6969, 24.9612). The density is that of r²SCAN+rVV10 in VASP at 600 eV, on an 11×6×2 mesh of k-points, and is tabulated on a grid of 48×90×360 points.

```
       N       E                     dE             d eps       ncg     rms          rms(c)
DAV:   1    -0.221253339759E+03   -0.22125E+03   -0.49033E+01 21144   0.385E+01    0.292E+01
DAV:   2    -0.290105572852E+03   -0.68852E+02   -0.41992E+02 22264   0.231E+02    0.454E+01
DAV:   3    -0.227047234891E+03    0.63058E+02   -0.20170E+02 22190   0.106E+02    0.231E+01
DAV:   4    -0.215046825879E+03    0.12000E+02   -0.32611E+01 20376   0.405E+01    0.146E+01
DAV:   5    -0.211643572881E+03    0.34033E+01   -0.64517E+00 21256   0.161E+01    0.119E+01
DAV:   6    -0.208630562608E+03    0.30130E+01   -0.31825E+00 21648   0.112E+01    0.805E+00
DAV:   7    -0.207844597924E+03    0.78596E+00   -0.98672E-01 21664   0.621E+00    0.617E+00
DAV:   8    -0.207290649025E+03    0.55395E+00   -0.62868E-01 21672   0.463E+00    0.397E+00
DAV:   9    -0.207074550624E+03    0.21610E+00   -0.44470E-01 22176   0.450E+00    0.198E+00
DAV:  10    -0.207041921042E+03    0.32630E-01   -0.16014E-01 21400   0.252E+00    0.724E-01
DAV:  11    -0.207040514213E+03    0.14068E-02   -0.22290E-02 20512   0.114E+00    0.376E-01
DAV:  12    -0.207039373087E+03    0.11411E-02   -0.58426E-03 20944   0.448E-01    0.221E-01
DAV:  13    -0.207038799534E+03    0.57355E-03   -0.34988E-03 21672   0.340E-01    0.934E-02
DAV:  14    -0.207038790698E+03    0.88358E-05   -0.77695E-04 20808   0.169E-01    0.721E-02
DAV:  15    -0.207038769201E+03    0.21497E-04   -0.29709E-04 20664   0.125E-01    0.680E-02
DAV:  16    -0.207038688960E+03    0.80241E-04   -0.40766E-04 18304   0.128E-01    0.143E-02
DAV:  17    -0.207038691544E+03   -0.25839E-05   -0.35400E-05 13048   0.474E-02
   1 F= -.20703869E+03 E0= -.20702689E+03  d E =-.235972E-01
```

This is critic2's table, with the atoms in order of atomic number. Volumes are in bohr³, each of 0.14818 Å³. The last column has the valence electrons in each basin, and the columns cp, ncp and mult, which label the sites, aren't used. Nor are Pop and Lap, the sums of the whole density and its Laplacian, which the cusps spoil.

```
* Integrated atomic properties
# Integrable properties 1 to 4
# Id   cp   ncp   Name  Z   mult     Volume            Pop             Lap          electrons
  1    1    1      H    1   --   6.23353895E+01  9.98151043E-01  2.96349708E-02  9.98113317E-01
  2    2    2      H    1   --   8.40755853E+01  1.00838307E+00 -1.33674693E-02  1.00825187E+00
  3    3    3      H    1   --   9.13625146E+01  1.00236089E+00 -9.09260939E-03  1.00242329E+00
  4    4    4      H    1   --   9.58339326E+01  1.00814077E+00 -4.26012675E-02  1.00806776E+00
  5    5    5      H    1   --   8.23915184E+01  1.00500593E+00  1.10088779E-02  1.00500919E+00
  6    6    6      H    1   --   8.83798431E+01  9.91836124E-01  1.10852213E-02  9.91696223E-01
  7    7    7      H    1   --   8.88966900E+01  1.00645680E+00  3.38424933E-02  1.00640735E+00
  8    8    8      H    1   --   9.53748853E+01  9.77719508E-01  3.65056997E-02  9.77719690E-01
  9    9    9      H    1   --   7.68492943E+01  1.64889495E+00 -3.04888895E-01  1.64896909E+00
  10   10   10     H    1   --   6.27827686E+01  1.01505944E+00  1.83828963E-01  1.01507122E+00
  11   11   11     H    1   --   4.11590614E+01  1.71593383E+00 -1.40110586E-01  1.71592245E+00
  12   12   12     H    1   --   7.13755881E+01  1.68986306E+00  3.42534278E-01  1.68603017E+00
  13   13   13     H    1   --   5.77909101E+01  1.49972443E+00 -3.45384512E-02  1.49976957E+00
  14   14   14     H    1   --   7.27057485E+01  1.00057816E+00  1.24325761E-02  1.00059520E+00
  15   15   15     H    1   --   3.66491972E+01  1.54794976E+00  1.52290786E+00  1.54799437E+00
  16   16   16     H    1   --   8.87614188E+01  1.01442918E+00 -1.81288925E-03  1.01430718E+00
  17   17   17     H    1   --   8.74894518E+01  9.93757456E-01  1.22521922E-02  9.93675988E-01
  18   18   18     H    1   --   9.65030232E+01  1.02191945E+00 -1.05018500E-02  1.02208033E+00
  19   19   19     H    1   --   9.76913744E+01  1.01176386E+00 -1.59054875E-03  1.01183722E+00
  20   20   20     H    1   --   8.21267477E+01  1.00644032E+00  6.52672996E-03  1.00641291E+00
  21   21   21     H    1   --   8.61401798E+01  9.88780668E-01 -2.71212762E-02  9.88704769E-01
  22   22   22     H    1   --   8.57893887E+01  9.91531988E-01 -1.83760805E-02  9.91393241E-01
  23   23   23     H    1   --   8.66632035E+01  9.97397996E-01 -3.79348419E-03  9.97411634E-01
  24   24   24     H    1   --   6.83369124E+01  1.59517398E+00 -4.23324498E-02  1.59526178E+00
  25   25   25     H    1   --   7.69464482E+01  9.96138289E-01  9.45047659E-01  9.96095494E-01
  26   26   26     H    1   --   5.00278470E+01  1.61543376E+00 -3.52741054E-02  1.61547299E+00
  27   27   27     H    1   --   4.12928679E+01  1.62910330E+00  1.14562984E-02  1.62914037E+00
  28   28   28     H    1   --   3.91369538E+01  1.64632083E+00  1.55061309E-01  1.64635403E+00
  29   29   29     H    1   --   8.39792340E+01  9.95861973E-01  2.26496154E-02  9.95710007E-01
  30   30   30     H    1   --   1.00312132E+02  1.61827572E+00  2.48868509E-01  1.61366195E+00
  31   31   31     Si   14  --   1.12300891E+02  1.28671856E+01 -5.54441566E-01  3.13183335E+00
  32   32   32     Si   14  --   1.35125899E+02  1.52131980E+01 -1.43254021E+00  5.04506503E+00
  33   33   33     Si   14  --   1.41774678E+02  1.50920833E+01  6.89119129E-02  5.02132472E+00
  34   34   34     Sc   21  --   7.18629168E+01  1.88323281E+01 -1.41072068E-01  9.35004112E+00
  35   35   35     Sc   21  --   6.78791288E+01  1.96361393E+01 -3.48434465E-01  9.30823531E+00
  36   36   36     Ti   22  --   7.15107382E+01  2.00375619E+01  1.08856826E-02  1.08245077E+01
  37   37   37     Ti   22  --   7.43156538E+01  2.86949968E+01 -3.96218522E-01  1.05328882E+01
  38   38   38     Ti   22  --   6.52897927E+01  1.97276036E+01 -1.07332058E-01  1.05565438E+01
------------------------------------------------------------------------------------------------
  Sum                            3.01921981E+03  1.86339483E+02  1.29954381E-12  9.99999999E+01
```

critic2 took 5.1 s, reading the grids included, with 16 threads (Intel(R) Xeon(R) Processor).

The basins hold 100.000 of the cell's 100 valence electrons, and fill 447.40 of its 447.40 Å³. An atom's charge is the valence count that the calculation gives it, less the electrons N in its basin. Its radius is that of a sphere of the basin's volume.

| Site | Atoms | Fractional position | Valence | N | Charge (e) | Volume (Å³) | Radius (Å) |
| --- | --- | --- | --- | --- | --- | --- | --- |
| Sc1 | 1 | 0.198 0.929 0.436 | 11 | 9.350 | +1.650 | 10.65 | 1.36 |
| Sc2 | 1 | 0.775 0.012 0.224 | 11 | 9.308 | +1.692 | 10.06 | 1.34 |
| Ti1 | 1 | 0.238 0.240 0.327 | 12 | 10.825 | +1.175 | 10.60 | 1.36 |
| Ti2 | 1 | 0.709 0.466 0.405 | 12 | 10.533 | +1.467 | 11.01 | 1.38 |
| Ti3 | 1 | 0.278 0.494 0.216 | 12 | 10.556 | +1.444 | 9.67 | 1.32 |
| Si1 | 1 | 0.805 0.704 0.140 | 4 | 3.132 | +0.868 | 16.64 | 1.58 |
| Si2 | 1 | 0.748 0.573 0.297 | 4 | 5.045 | -1.045 | 20.02 | 1.68 |
| Si3 | 1 | 0.731 0.894 0.347 | 4 | 5.021 | -1.021 | 21.01 | 1.71 |
| H1 | 1 | 0.102 0.981 0.529 | 1 | 0.998 | +0.002 | 9.24 | 1.30 |
| H2 | 1 | 0.565 0.933 0.631 | 1 | 1.008 | -0.008 | 12.46 | 1.44 |
| H3 | 1 | 0.183 0.856 0.743 | 1 | 1.002 | -0.002 | 13.54 | 1.48 |
| H4 | 1 | 0.917 0.343 0.931 | 1 | 1.008 | -0.008 | 14.20 | 1.50 |
| H5 | 1 | 0.383 0.287 0.046 | 1 | 1.005 | -0.005 | 12.21 | 1.43 |
| H6 | 1 | 0.774 0.251 0.946 | 1 | 0.992 | +0.008 | 13.10 | 1.46 |
| H7 | 1 | 0.980 0.305 0.681 | 1 | 1.006 | -0.006 | 13.17 | 1.47 |
| H8 | 1 | 0.636 0.291 0.818 | 1 | 0.978 | +0.022 | 14.13 | 1.50 |
| H9 | 1 | 0.694 0.164 0.457 | 1 | 1.649 | -0.649 | 11.39 | 1.40 |
| H10 | 1 | 0.230 0.868 0.531 | 1 | 1.015 | -0.015 | 9.30 | 1.30 |
| H11 | 1 | 0.212 0.278 0.399 | 1 | 1.716 | -0.716 | 6.10 | 1.13 |
| H12 | 1 | 0.805 0.974 0.139 | 1 | 1.686 | -0.686 | 10.58 | 1.36 |
| H13 | 1 | 0.291 0.205 0.180 | 1 | 1.500 | -0.500 | 8.56 | 1.27 |
| H14 | 1 | 0.275 0.208 0.068 | 1 | 1.001 | -0.001 | 10.77 | 1.37 |
| H15 | 1 | 0.781 0.352 0.206 | 1 | 1.548 | -0.548 | 5.43 | 1.09 |
| H16 | 1 | 0.463 0.400 0.581 | 1 | 1.014 | -0.014 | 13.15 | 1.46 |
| H17 | 1 | 0.118 0.402 0.688 | 1 | 0.994 | +0.006 | 12.96 | 1.46 |
| H18 | 1 | 0.499 0.350 0.797 | 1 | 1.022 | -0.022 | 14.30 | 1.51 |
| H19 | 1 | 0.121 0.814 0.861 | 1 | 1.012 | -0.012 | 14.48 | 1.51 |
| H20 | 1 | 0.338 0.800 0.997 | 1 | 1.006 | -0.006 | 12.17 | 1.43 |
| H21 | 1 | 0.010 0.861 0.884 | 1 | 0.989 | +0.011 | 12.76 | 1.45 |
| H22 | 1 | 0.702 0.837 0.643 | 1 | 0.991 | +0.009 | 12.71 | 1.45 |
| H23 | 1 | 0.023 0.767 0.755 | 1 | 0.997 | +0.003 | 12.84 | 1.45 |
| H24 | 1 | 0.687 0.719 0.463 | 1 | 1.595 | -0.595 | 10.13 | 1.34 |
| H25 | 1 | 0.535 0.410 0.553 | 1 | 0.996 | +0.004 | 11.40 | 1.40 |
| H26 | 1 | 0.202 0.593 0.426 | 1 | 1.615 | -0.615 | 7.41 | 1.21 |
| H27 | 1 | 0.276 0.814 0.221 | 1 | 1.629 | -0.629 | 6.12 | 1.13 |
| H28 | 1 | 0.263 0.186 0.256 | 1 | 1.646 | -0.646 | 5.80 | 1.11 |
| H29 | 1 | 0.454 0.751 0.974 | 1 | 0.996 | +0.004 | 12.44 | 1.44 |
| H30 | 1 | 0.827 0.679 0.081 | 1 | 1.614 | -0.614 | 14.86 | 1.53 |

For an error bar the charges were found again in r²SCAN with lighter settings: 500 eV, a 7×4×1 mesh, a grid of 40×72×300 points and no rVV10.

```
* Integrated atomic properties
# Integrable properties 1 to 4
# Id   cp   ncp   Name  Z   mult     Volume            Pop             Lap          electrons
  1    1    1      H    1   --   6.26636255E+01  9.99682624E-01 -1.35908987E-01  9.99872671E-01
  2    2    2      H    1   --   8.46928253E+01  1.01656400E+00 -1.00245526E-01  1.01591500E+00
  3    3    3      H    1   --   8.99969273E+01  9.85617204E-01  3.41844168E-02  9.85456770E-01
  4    4    4      H    1   --   9.48861470E+01  9.99331859E-01  5.99145067E-04  9.99076312E-01
  5    5    5      H    1   --   8.14322963E+01  9.85311802E-01  8.14144485E-02  9.85168377E-01
  6    6    6      H    1   --   8.88421758E+01  1.00032042E+00  8.24020451E-03  9.99904286E-01
  7    7    7      H    1   --   9.03765672E+01  1.03223674E+00 -2.09622540E-03  1.03183997E+00
  8    8    8      H    1   --   9.74395773E+01  9.96959614E-01  4.88281384E-03  9.97155593E-01
  9    9    9      H    1   --   7.66725327E+01  1.65067948E+00  4.28197445E-02  1.65120873E+00
  10   10   10     H    1   --   6.27393595E+01  1.01307151E+00 -5.84699215E-01  1.01330966E+00
  11   11   11     H    1   --   4.11981726E+01  1.71769694E+00  2.22461628E-02  1.71775744E+00
  12   12   12     H    1   --   7.11318127E+01  1.68314826E+00 -9.02420988E-02  1.67981417E+00
  13   13   13     H    1   --   5.77527725E+01  1.50190128E+00  2.65318395E-02  1.50212145E+00
  14   14   14     H    1   --   7.38005407E+01  1.02023822E+00  1.04573842E-01  1.02018486E+00
  15   15   15     H    1   --   3.65816495E+01  1.54755771E+00  5.19921193E-01  1.54762741E+00
  16   16   16     H    1   --   8.88292458E+01  1.01642137E+00 -7.31594960E-03  1.01608214E+00
  17   17   17     H    1   --   8.58280147E+01  9.67889631E-01 -1.31162287E-02  9.67250003E-01
  18   18   18     H    1   --   9.53930416E+01  1.00346662E+00 -1.01024547E-02  1.00356963E+00
  19   19   19     H    1   --   9.73495282E+01  1.01257264E+00  6.70976806E-02  1.01276239E+00
  20   20   20     H    1   --   8.21872663E+01  1.00715746E+00 -1.10623420E-01  1.00686303E+00
  21   21   21     H    1   --   8.61746527E+01  9.87620577E-01 -5.21527258E-02  9.87505395E-01
  22   22   22     H    1   --   8.51437635E+01  9.83474453E-01  5.44371903E-02  9.82692747E-01
  23   23   23     H    1   --   8.77807371E+01  1.01398615E+00 -2.43624592E-02  1.01403490E+00
  24   24   24     H    1   --   6.85041020E+01  1.59866163E+00 -1.21021139E-01  1.59918028E+00
  25   25   25     H    1   --   7.69829111E+01  9.93925060E-01  4.13063821E-02  9.93575490E-01
  26   26   26     H    1   --   4.99127034E+01  1.61452580E+00 -2.68219275E-01  1.61474942E+00
  27   27   27     H    1   --   4.12221144E+01  1.62881130E+00 -1.02383185E-01  1.62896727E+00
  28   28   28     H    1   --   3.91864183E+01  1.64757256E+00 -1.32048489E-01  1.64763437E+00
  29   29   29     H    1   --   8.39308714E+01  9.95084125E-01  4.61372346E-02  9.94778903E-01
  30   30   30     H    1   --   1.00151287E+02  1.61000031E+00 -4.35370137E-01  1.60621213E+00
  31   31   31     Si   14  --   1.12909569E+02  1.32922503E+01  8.36219266E-01  3.14863971E+00
  32   32   32     Si   14  --   1.34353753E+02  1.54015342E+01 -2.14335170E-01  5.01459747E+00
  33   33   33     Si   14  --   1.42621298E+02  1.50973457E+01  9.28893212E-01  5.05883644E+00
  34   34   34     Sc   21  --   7.19735479E+01  2.44995631E+01  2.35647896E-01  9.34725937E+00
  35   35   35     Sc   21  --   6.78233138E+01  2.12126977E+01 -1.51849624E+00  9.30586206E+00
  36   36   36     Ti   22  --   7.14780678E+01  1.99355504E+01  3.77680972E-01  1.08192493E+01
  37   37   37     Ti   22  --   7.41252079E+01  1.92420420E+01  3.23369763E-01  1.05311205E+01
  38   38   38     Ti   22  --   6.51514100E+01  1.97870710E+01  1.66535519E-01  1.05521648E+01
------------------------------------------------------------------------------------------------
  Sum                            3.01921981E+03  1.84699542E+02 -3.34851591E-12  1.00000001E+02
```

critic2 took 3.5 s, reading the grids included, with 16 threads (AMD EPYC).

The error bar is the size of the change in each element's mean. It covers the settings, but neither the functional nor the choice of how to divide space.

| Element | First run (e) | Lighter settings (e) | ± |
| --- | --- | --- | --- |
| Sc | +1.671 | +1.673 | 0.002 |
| Ti | +1.362 | +1.366 | 0.004 |
| Si | -0.399 | -0.407 | 0.008 |
| H | -0.208 | -0.207 | 0.000 |

Hirshfeld's rule divides space otherwise. It shares the density at each point among the atoms in proportion to their free, neutral densities, and usually gives smaller charges. Here it was applied to the smooth valence density of the first run.

```
* Integrated atomic properties
# Integrable properties 1 to 4
# Id   cp   ncp   Name  Z   mult     Volume            Pop             Lap          electrons
  1    1    1      H    1   --   6.10524224E+01  9.73230766E-01 -2.46056834E-02  9.73036313E-01
  2    2    2      H    1   --   8.30951367E+01  9.99757452E-01 -6.82291820E-03  9.99601584E-01
  3    3    3      H    1   --   9.04642002E+01  9.99374290E-01 -6.93557564E-04  9.99416168E-01
  4    4    4      H    1   --   9.37527428E+01  1.00041456E+00 -3.43745435E-03  1.00031122E+00
  5    5    5      H    1   --   8.11209640E+01  1.00102415E+00 -5.62538887E-03  1.00098227E+00
  6    6    6      H    1   --   8.96754469E+01  9.98647160E-01  8.25000058E-04  9.98546044E-01
  7    7    7      H    1   --   8.79245569E+01  9.99238151E-01 -2.24755337E-03  9.99160550E-01
  8    8    8      H    1   --   9.72514133E+01  9.97129848E-01  8.25033744E-03  9.97210303E-01
  9    9    9      H    1   --   3.90317107E+01  1.12689555E+00 -1.59122413E-01  1.12579142E+00
  10   10   10     H    1   --   6.08876481E+01  9.73032237E-01 -2.34332587E-02  9.72800996E-01
  11   11   11     H    1   --   2.30997764E+01  1.13528370E+00  2.20365965E-01  1.13270461E+00
  12   12   12     H    1   --   4.11553936E+01  1.06031258E+00 -1.37604543E-02  1.04675451E+00
  13   13   13     H    1   --   3.46702553E+01  1.08894985E+00 -3.52837466E-02  1.08760438E+00
  14   14   14     H    1   --   7.29109267E+01  1.00424999E+00 -1.23130189E-02  1.00421303E+00
  15   15   15     H    1   --   2.34760656E+01  1.13072000E+00  2.52045684E-01  1.12743581E+00
  16   16   16     H    1   --   8.45733218E+01  1.00334390E+00 -1.54020258E-02  1.00321681E+00
  17   17   17     H    1   --   8.74569944E+01  9.99073031E-01 -3.46031324E-03  9.99025126E-01
  18   18   18     H    1   --   9.44000077E+01  1.00371565E+00 -4.99741139E-03  1.00378770E+00
  19   19   19     H    1   --   9.52000318E+01  1.00216977E+00 -4.48826460E-04  1.00218778E+00
  20   20   20     H    1   --   8.26393479E+01  1.00131216E+00  3.56140212E-03  1.00121582E+00
  21   21   21     H    1   --   8.90842612E+01  9.99662879E-01  4.32110333E-03  9.99641422E-01
  22   22   22     H    1   --   8.55855544E+01  9.97918681E-01  2.90445498E-04  9.97813403E-01
  23   23   23     H    1   --   8.80041636E+01  9.99001726E-01 -3.63635862E-03  9.99030865E-01
  24   24   24     H    1   --   3.76918918E+01  1.12468858E+00 -7.81008013E-02  1.12335441E+00
  25   25   25     H    1   --   7.67326927E+01  1.00011829E+00 -2.09157390E-02  1.00007453E+00
  26   26   26     H    1   --   2.72818662E+01  1.14190610E+00  1.92555124E-01  1.13946319E+00
  27   27   27     H    1   --   2.46110316E+01  1.14466950E+00  1.05513476E-01  1.14136865E+00
  28   28   28     H    1   --   2.25707489E+01  1.12473970E+00  1.53969583E-01  1.12209936E+00
  29   29   29     H    1   --   8.42085112E+01  1.00266985E+00 -5.63641863E-03  1.00257214E+00
  30   30   30     H    1   --   6.12012845E+01  1.05416647E+00  2.97957756E-02  1.03868351E+00
  31   31   31     Si   14  --   1.57738901E+02  1.35912116E+01 -9.38864787E-02  3.89737619E+00
  32   32   32     Si   14  --   1.03226564E+02  1.41866580E+01 -6.36211004E-03  4.06498370E+00
  33   33   33     Si   14  --   1.07138665E+02  1.41110412E+01 -1.07781401E-01  4.08366400E+00
  34   34   34     Sc   21  --   1.49149940E+02  2.02015672E+01  4.01840826E-01  1.07095070E+01
  35   35   35     Sc   21  --   1.26457359E+02  2.10286768E+01  1.89991419E-01  1.06902123E+01
  36   36   36     Ti   22  --   1.07622039E+02  2.11584649E+01 -2.18166409E-01  1.19090912E+01
  37   37   37     Ti   22  --   1.32062782E+02  2.99398528E+01 -3.43001082E-01  1.17674618E+01
  38   38   38     Ti   22  --   1.15013186E+02  2.10345941E+01 -3.74185320E-01  1.18385998E+01
------------------------------------------------------------------------------------------------
  Sum                            3.01921981E+03  1.86339483E+02  2.69050338E-11  9.99999999E+01
```

critic2 took 15.3 s, reading the grids included, with 16 threads (Intel(R) Xeon(R) Processor).

| Element | Valence | Mean N | Hirshfeld charge (e) | Bader charge (e) |
| --- | --- | --- | --- | --- |
| Sc | 11 | 10.700 | +0.300 | +1.671 |
| Ti | 12 | 11.838 | +0.162 | +1.362 |
| Si | 4 | 4.015 | -0.015 | -0.399 |
| H | 1 | 1.035 | -0.035 | -0.208 |

The nominal charges are oxidation states that were assumed with the composition, and not calculated, so they need not be this structure's. Against them the mean Bader charges are Sc +1.67 for +3 (56%), Ti +1.36 for +4 (34%), Si -0.40 for +4 (the opposite sign) and H -0.21 for -1 (21%).

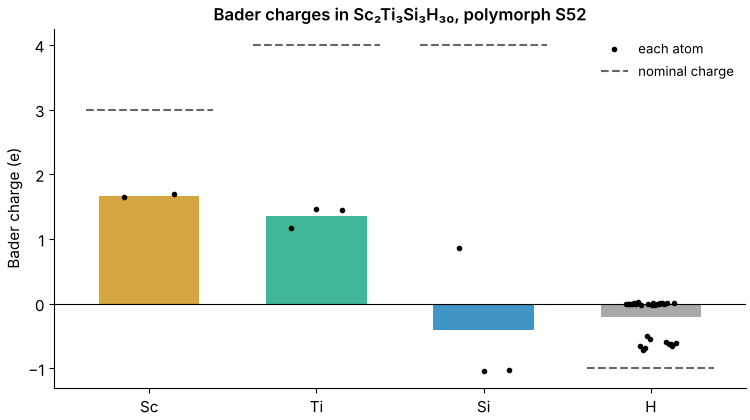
The Bader charge of each atom (dots) and each element's mean (bars), with the assumed nominal charges (dashed).

Neighbours are pairs with no third atom in the sphere that they span, and within 1.2 times either atom's nearest distance, with each distance scaled by the two covalent radii. A contact with under a fifth of the density of the densest one between the same elements is left out, as is one whose line dips twice. Along each pair's straight line the density of all electrons was interpolated, and its least value found. That lies close to the bond critical point of an unbent bond. It is low where closed shells touch, and higher where electrons are shared. Its place divides the distance into two radii.

| Pair | Distance (Å) | In the cell | Least density (e/Å³) | First radius (Å) | Second radius (Å) |
| --- | --- | --- | --- | --- | --- |
| H19–H21 | 0.743 | 1 | 1.850 | 0.37 | 0.37 |
| H23–H3 | 0.743 | 1 | 1.849 | 0.37 | 0.37 |
| H2–H22 | 0.744 | 1 | 1.847 | 0.37 | 0.37 |
| H4–H6 | 0.744 | 1 | 1.847 | 0.37 | 0.37 |
| H17–H7 | 0.744 | 1 | 1.847 | 0.37 | 0.37 |
| H18–H8 | 0.744 | 1 | 1.847 | 0.37 | 0.37 |
| H20–H29 | 0.744 | 1 | 1.844 | 0.37 | 0.37 |
| H14–H5 | 0.745 | 1 | 1.838 | 0.37 | 0.37 |
| H16–H25 | 0.746 | 1 | 1.834 | 0.37 | 0.37 |
| H1–H10 | 0.756 | 1 | 1.794 | 0.38 | 0.38 |
| Si1–H30 | 1.487 | 1 | 0.842 | 0.74 | 0.74 |
| Si1–H12 | 1.536 | 1 | 0.734 | 0.75 | 0.78 |
| Si2–Si3 | 2.316 | 1 | 0.553 | 1.20 | 1.11 |
| Ti3–H15 | 1.799 | 1 | 0.467 | 1.10 | 0.70 |
| Ti3–H15 | 1.800 | 1 | 0.466 | 1.08 | 0.72 |
| Ti2–H26 | 1.829 | 1 | 0.431 | 1.10 | 0.73 |
| Ti2–H26 | 1.831 | 1 | 0.429 | 1.10 | 0.73 |
| Ti1–H11 | 1.832 | 1 | 0.419 | 1.08 | 0.75 |
| Ti1–H28 | 1.838 | 1 | 0.402 | 1.08 | 0.75 |
| Ti3–H27 | 1.840 | 1 | 0.409 | 1.10 | 0.74 |
| Ti2–H11 | 1.922 | 1 | 0.342 | 1.11 | 0.81 |
| Ti2–H11 | 1.923 | 1 | 0.342 | 1.12 | 0.81 |
| Ti3–H28 | 1.930 | 1 | 0.341 | 1.12 | 0.81 |
| Ti3–H13 | 1.956 | 1 | 0.348 | 1.13 | 0.82 |
| Ti2–H9 | 2.040 | 1 | 0.290 | 1.16 | 0.88 |
| Ti2–H24 | 2.139 | 1 | 0.233 | 1.20 | 0.94 |
| Ti1–Si2 | 2.520 | 1 | 0.341 | 1.21 | 1.31 |
| Ti1–Si2 | 2.521 | 1 | 0.341 | 1.21 | 1.31 |
| Ti1–Si3 | 2.529 | 2 | 0.349 | 1.21 | 1.32 |
| Ti3–Si2 | 2.654 | 1 | 0.292 | 1.25 | 1.41 |
| Ti3–Si2 | 2.655 | 1 | 0.291 | 1.25 | 1.41 |
| Ti3–Si1 | 2.659 | 1 | 0.306 | 1.22 | 1.44 |
| Ti3–Si1 | 2.660 | 1 | 0.305 | 1.22 | 1.44 |
| Ti2–Si3 | 2.707 | 1 | 0.286 | 1.25 | 1.46 |
| Ti2–Si2 | 2.724 | 1 | 0.263 | 1.23 | 1.50 |
| Sc2–H15 | 1.938 | 1 | 0.348 | 1.14 | 0.79 |
| Sc2–H27 | 1.943 | 1 | 0.343 | 1.15 | 0.80 |
| Sc2–H27 | 1.944 | 1 | 0.343 | 1.15 | 0.80 |
| Sc1–H26 | 1.959 | 1 | 0.322 | 1.16 | 0.80 |
| Sc1–H24 | 2.043 | 1 | 0.293 | 1.16 | 0.88 |
| Sc1–H24 | 2.054 | 1 | 0.286 | 1.17 | 0.88 |
| Sc2–H28 | 2.067 | 1 | 0.257 | 1.18 | 0.89 |
| Sc2–H28 | 2.069 | 1 | 0.256 | 1.18 | 0.89 |
| Sc1–H11 | 2.103 | 1 | 0.235 | 1.20 | 0.90 |
| Sc2–H13 | 2.156 | 1 | 0.232 | 1.21 | 0.95 |
| Sc1–H9 | 2.157 | 1 | 0.232 | 1.21 | 0.95 |
| Sc2–H13 | 2.158 | 1 | 0.231 | 1.21 | 0.95 |
| Sc2–H12 | 2.169 | 1 | 0.204 | 1.21 | 0.95 |
| Sc1–H9 | 2.172 | 1 | 0.224 | 1.22 | 0.96 |
| Sc1–H10 | 2.370 | 1 | 0.124 | 1.30 | 1.07 |
| Sc1–H1 | 2.376 | 1 | 0.121 | 1.28 | 1.09 |
| Sc1–Si3 | 2.766 | 1 | 0.229 | 1.27 | 1.49 |
| Sc1–Si3 | 2.767 | 1 | 0.228 | 1.27 | 1.49 |
| Sc2–Si2 | 2.936 | 1 | 0.176 | 1.32 | 1.61 |
| Sc2–Si3 | 3.082 | 1 | 0.146 | 1.33 | 1.76 |
| Ti1–Ti1 | 3.149 | 1 | 0.189 | 1.57 | 1.57 |

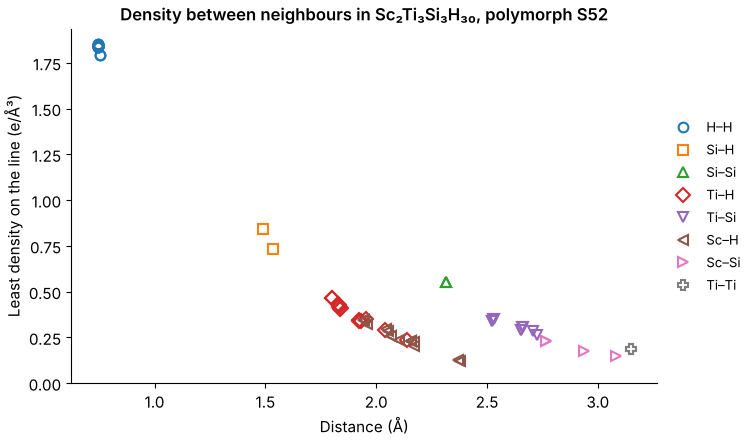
The least electron density on the straight line between each pair of neighbours, against their distance.

This is the density in e/Å³ along the densest contact of each pair of elements, against the share of the way from the first atom to the second.

| Share | H–H, 0.74 Å | Si–H, 1.49 Å | Si–Si, 2.32 Å | Ti–H, 1.80 Å | Ti–Si, 2.53 Å | Sc–H, 1.94 Å | Sc–Si, 2.77 Å | Ti–Ti, 3.15 Å |
| --- | --- | --- | --- | --- | --- | --- | --- | --- |
| 0.15 | 2.39 | 43.7 | 11.2 | 17.5 | 9.71 | 13.3 | 7.17 | 6.87 |
| 0.20 | 2.23 | 19.8 | 2.96 | 10.4 | 5.92 | 7.83 | 4.22 | 2.9 |
| 0.25 | 2.1 | 8.45 | 1.04 | 7.69 | 2.91 | 5.79 | 1.99 | 1.08 |
| 0.30 | 2 | 3.64 | 0.65 | 5 | 1.36 | 3.73 | 0.875 | 0.45 |
| 0.35 | 1.93 | 1.77 | 0.581 | 2.97 | 0.683 | 2.2 | 0.422 | 0.259 |
| 0.40 | 1.89 | 1.09 | 0.565 | 1.73 | 0.43 | 1.26 | 0.266 | 0.205 |
| 0.45 | 1.86 | 0.882 | 0.556 | 1.03 | 0.355 | 0.733 | 0.229 | 0.192 |
| 0.50 | 1.85 | 0.842 | 0.553 | 0.67 | 0.353 | 0.476 | 0.241 | 0.189 |
| 0.55 | 1.86 | 0.863 | 0.554 | 0.512 | 0.382 | 0.369 | 0.277 | 0.192 |
| 0.60 | 1.88 | 0.91 | 0.56 | 0.467 | 0.425 | 0.348 | 0.328 | 0.205 |
| 0.65 | 1.93 | 0.98 | 0.574 | 0.49 | 0.474 | 0.38 | 0.387 | 0.259 |
| 0.70 | 2 | 1.08 | 0.643 | 0.567 | 0.535 | 0.456 | 0.448 | 0.45 |
| 0.75 | 2.09 | 1.21 | 1.03 | 0.701 | 0.739 | 0.586 | 0.562 | 1.08 |
| 0.80 | 2.22 | 1.37 | 2.95 | 0.899 | 1.87 | 0.783 | 1.19 | 2.9 |
| 0.85 | 2.39 | 1.59 | 11.2 | 1.18 | 7.67 | 1.07 | 5.04 | 6.88 |

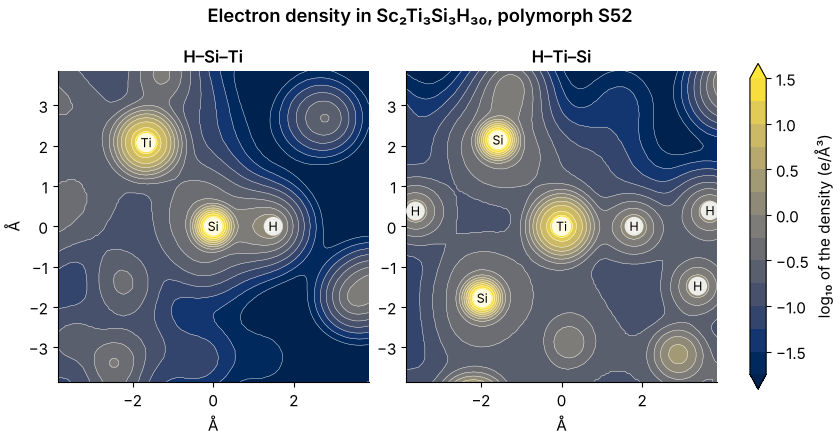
The density of all electrons in planes through H–Si–Ti and H–Ti–Si, with contours a quarter of a decade apart. Atoms within 0.35 Å of a plane are labelled.

The electron localisation function, ELF, is near 1 where electrons pair, 0.5 in a uniform gas, and near 0 between closed shells. It was found from the smooth valence orbitals on a grid of 20×36×160 points, so it is only qualitative near a nucleus, and means nothing inside the cores. These are its values along the same lines.

| Share | H–H | Si–H | Si–Si | Ti–H | Ti–Si | Sc–H | Sc–Si | Ti–Ti |
| --- | --- | --- | --- | --- | --- | --- | --- | --- |
| 0.25 | 1.00 | 0.46 | 0.66 | 0.82 | 0.74 | 0.86 | 0.79 | 0.45 |
| 0.30 | 1.00 | 0.67 | 0.79 | 0.82 | 0.52 | 0.85 | 0.51 | 0.17 |
| 0.35 | 1.00 | 0.84 | 0.85 | 0.75 | 0.26 | 0.80 | 0.20 | 0.10 |
| 0.40 | 1.00 | 0.93 | 0.88 | 0.60 | 0.17 | 0.63 | 0.12 | 0.16 |
| 0.45 | 1.00 | 0.96 | 0.89 | 0.39 | 0.24 | 0.38 | 0.18 | 0.29 |
| 0.50 | 1.00 | 0.97 | 0.89 | 0.23 | 0.44 | 0.21 | 0.41 | 0.35 |
| 0.55 | 1.00 | 0.99 | 0.89 | 0.19 | 0.65 | 0.15 | 0.65 | 0.29 |
| 0.60 | 1.00 | 0.99 | 0.88 | 0.27 | 0.76 | 0.22 | 0.74 | 0.16 |
| 0.65 | 1.00 | 0.99 | 0.84 | 0.48 | 0.78 | 0.48 | 0.77 | 0.10 |
| 0.70 | 1.00 | 1.00 | 0.77 | 0.75 | 0.75 | 0.78 | 0.74 | 0.16 |
| 0.75 | 1.00 | 1.00 | 0.63 | 0.93 | 0.66 | 0.94 | 0.66 | 0.46 |

| Pair | Mean ELF where the density is least |
| --- | --- |
| H–H | 1.00 |
| Si–H | 0.96 |
| Si–Si | 0.89 |
| Ti–H | 0.22 |
| Ti–Si | 0.32 |
| Sc–H | 0.14 |
| Sc–Si | 0.18 |
| Ti–Ti | 0.35 |

Only the outer shell of Si counts in this ELF, which raises it beside that element even where a bond is ionic. A high value there doesn't show covalent bonding.

Its maxima above 0.6 that lie over 0.45 Å from every nucleus mark bonding pairs, lone pairs, or the closed outer shell of an anion or a cation. One this close to a heavy atom can lie inside its core. In a void with almost no density the function is unreliable. Those over 0.5 Å beyond the nearest atom's covalent radius aren't listed. This is the highest beside each site.

| Nearest site | ELF | Fractional position | Distance (Å) | Next nearest | Its distance (Å) |
| --- | --- | --- | --- | --- | --- |
| H18 | 1.00 | 0.600 0.278 0.788 | 0.58 | H8 | 0.79 |
| H8 | 1.00 | 0.600 0.278 0.838 | 0.49 | H18 | 1.11 |
| H16 | 1.00 | 0.600 0.389 0.575 | 0.46 | H25 | 0.61 |
| H25 | 1.00 | 0.600 0.389 0.569 | 0.47 | H16 | 0.53 |
| H2 | 1.00 | 0.550 0.833 0.631 | 0.57 | H22 | 0.57 |
| H22 | 1.00 | 0.550 0.806 0.650 | 0.53 | H2 | 0.83 |
| H20 | 1.00 | 0.450 0.750 0.994 | 0.46 | H29 | 0.48 |
| H29 | 1.00 | 0.450 0.722 0.994 | 0.49 | H20 | 0.58 |

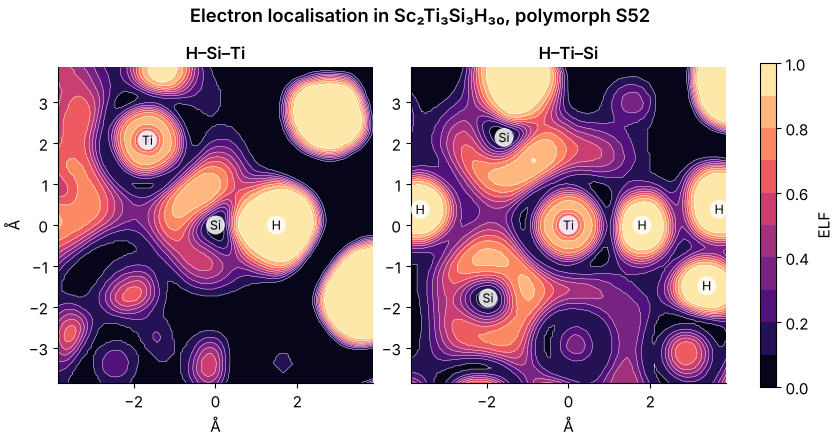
The electron localisation function of the valence electrons in planes through H–Si–Ti and H–Ti–Si. Atoms within 0.35 Å of a plane are labelled, and values inside their cores mean nothing. Any specks or ragged edges where the density is low are numerical noise.

VASP averages an electron's electrostatic energy in the smooth density over a small sphere round each nucleus. Between atoms of one element, a lower energy tends to bind the core electrons more tightly. It isn't a core level, which also feels exchange and correlation, and the true shape of the atom's own shells inside its sphere. So calculated core levels can split by more or less. These are VASP's values in eV, with the atoms in order of atomic number.

```
 average (electrostatic) potential at core
       1 -37.6190       2 -36.7180       3 -36.4817       4 -35.9839       5 -35.7354
       6 -35.9814       7 -36.6506       8 -36.2495       9 -34.6240      10 -37.6212
      11 -36.2464      12 -35.7772      13 -34.8293      14 -35.7462      15 -36.3265
      16 -36.5356      17 -36.6519      18 -36.2629      19 -36.0918      20 -35.8799
      21 -36.0868      22 -36.7115      23 -36.4844      24 -34.8441      25 -36.5350
      26 -35.8743      27 -35.8815      28 -36.1936      29 -35.8858      30 -35.3727
      31 -91.3345      32 -90.7429      33 -90.6486      34-107.0839      35-107.1514
      36-107.7008      37-108.6301      38-108.4134
```

| Site | Energy at the core (eV) | Below the element's mean (eV) | Madelung potential of the Bader charges (V) | Of the nominal charges (V) |
| --- | --- | --- | --- | --- |
| Sc1 | -107.084 | -0.03 | -10.69 | +187.48 |
| Sc2 | -107.151 | +0.03 | -11.87 | +292.86 |
| Ti1 | -107.701 | -0.55 | -5.25 | +357.80 |
| Ti2 | -108.630 | +0.38 | -10.42 | +246.80 |
| Ti3 | -108.413 | +0.17 | -8.50 | +284.97 |
| Si1 | -91.335 | +0.43 | -8.46 | +138.83 |
| Si2 | -90.743 | -0.17 | +14.10 | +368.64 |
| Si3 | -90.649 | -0.26 | +13.70 | +346.37 |
| H1 | -37.619 | +1.49 | +1.73 | -12.94 |
| H2 | -36.718 | +0.59 | -0.69 | -201.22 |
| H3 | -36.482 | +0.35 | -2.56 | -300.50 |
| H4 | -35.984 | -0.15 | -5.14 | -230.41 |
| H5 | -35.735 | -0.39 | -5.95 | -47.54 |
| H6 | -35.981 | -0.15 | -5.65 | -213.31 |
| H7 | -36.651 | +0.52 | -1.57 | -258.59 |
| H8 | -36.249 | +0.12 | -4.13 | -306.50 |
| H9 | -34.624 | -1.51 | +12.63 | +177.33 |
| H10 | -37.621 | +1.49 | +2.03 | -17.64 |
| H11 | -36.246 | +0.12 | +17.42 | +320.06 |
| H12 | -35.777 | -0.35 | +7.85 | +182.70 |
| H13 | -34.829 | -1.30 | +8.80 | +258.23 |
| H14 | -35.746 | -0.38 | – | -1.60 |
| H15 | -36.327 | +0.20 | +14.66 | +320.33 |
| H16 | -36.536 | +0.41 | -0.07 | -121.68 |
| H17 | -36.652 | +0.52 | -1.92 | -264.94 |
| H18 | -36.263 | +0.13 | -2.96 | -309.37 |
| H19 | -36.092 | -0.04 | -4.10 | -290.52 |
| H20 | -35.880 | -0.25 | -6.46 | -136.65 |
| H21 | -36.087 | -0.04 | -4.89 | -275.60 |
| H22 | -36.712 | +0.58 | -1.22 | -217.18 |
| H23 | -36.484 | +0.35 | -2.84 | -304.83 |
| H24 | -34.844 | -1.29 | +11.76 | +164.05 |
| H25 | -36.535 | +0.41 | -0.09 | -65.54 |
| H26 | -35.874 | -0.26 | +13.84 | +258.66 |
| H27 | -35.882 | -0.25 | +16.06 | +346.37 |
| H28 | -36.194 | +0.06 | +16.43 | +384.76 |
| H29 | -35.886 | -0.24 | -6.26 | -173.74 |
| H30 | -35.373 | -0.76 | +3.13 | +58.60 |

The Madelung potentials are Ewald sums over point charges at the other nuclei. A higher one binds electrons more tightly, but it leaves out the atom's own charge and the shapes of its neighbours, so it need not follow small shifts. Their energy, E = ½ Σ qV, is -2.42 eV per atom with the Bader charges and 127.55 with the nominal ones.
